# Inelastic neutron scattering: BaMgZnCd2O5, polymorph F1

The nominal charges in BaMgZnCd2O5 are Ba +2, Mg +2, Zn +2, Cd +2 and O -2.

The phonons here are calculated in the learned interatomic potential that was used for the structure search.

A neutron that creates a phonon loses that phonon's energy, so the scattering at each momentum transfer Q maps the spectrum. For one mode of angular frequency ω and eigenvector e, the strength is |Σ b·exp(−Q·U·Q/2)·(Q·e)/√m|²·(n + 1)·ħ/(2ω). Σ runs over the primitive cell's N atoms, b is the natural element's coherent scattering length in pymatgen's table, U the atom's mean square displacement, m its mass and n the mode's occupation. The dynamical matrix is taken at Q with the atoms' positions in its phases, so e already holds the phase factor through which the atoms interfere. S(Q, E) is the sum of the strengths in an energy bin, averaged over the directions of Q, and divided by N and by the bin's width. Modes under 0.1 THz are left out.

Polymorph F1 is an ensemble of orderings. This covers ordering F1-1 (Cmc2_1, 20 atoms) and ordering F1-18 (P1, 40 atoms), which stand for 78% and 22% of its weight at 300 K, each for itself and for any uncalculated orderings that are assigned to it.

## Ordering F1-1

The phonons are the learned potential's, from a supercell of 2860 atoms. In each of 40 shells of Q, 0.25 1/Å thick, 100 vectors were drawn at random. The table gives S(Q, E) in thousandths of fm² per meV and atom, averaged over ranges of Q in 1/Å. Empty rows are skipped. Below the optical modes the scattering comes from few of the vectors, and is the least sure. Warming fills the low modes, but its thermal factor also weakens every one-phonon line, so the warm spectrum can lie under the cold one at high energies.

| Energy (meV) | 20 K, Q 0 to 2 | 20 K, Q 2 to 4 | 20 K, Q 4 to 6 | 20 K, Q 6 to 8 | 20 K, Q 8 to 10 | 300 K, Q 2 to 10 |
| --- | --- | --- | --- | --- | --- | --- |
| 0.0 to 2.1 | 0.0 | 0.1 | 0.3 | 12.2 | 5.4 | 38.4 |
| 2.1 to 4.2 | 0.1 | 3.8 | 4.1 | 13.9 | 33.0 | 74.4 |
| 4.2 to 6.3 | 0.1 | 6.6 | 9.4 | 25.7 | 35.9 | 77.1 |
| 6.3 to 8.4 | 0.3 | 9.5 | 20.0 | 44.0 | 63.5 | 101.0 |
| 8.4 to 10.5 | 0.8 | 15.2 | 33.0 | 73.4 | 106.7 | 139.7 |
| 10.5 to 12.6 | 1.1 | 18.3 | 37.3 | 77.7 | 118.2 | 132.6 |
| 12.6 to 14.7 | 1.4 | 22.1 | 47.5 | 101.6 | 144.4 | 147.6 |
| 14.7 to 16.7 | 1.3 | 18.2 | 37.6 | 79.4 | 119.7 | 107.3 |
| 16.7 to 18.8 | 1.0 | 14.0 | 32.8 | 67.9 | 97.5 | 81.6 |
| 18.8 to 20.9 | 1.2 | 10.1 | 24.4 | 47.8 | 69.4 | 53.3 |
| 20.9 to 23.0 | 1.5 | 13.4 | 26.5 | 53.6 | 69.1 | 54.8 |
| 23.0 to 25.1 | 1.0 | 8.9 | 21.8 | 41.5 | 60.8 | 42.0 |
| 25.1 to 27.2 | 1.5 | 12.3 | 34.5 | 61.9 | 90.4 | 59.9 |
| 27.2 to 29.3 | 1.7 | 15.2 | 36.1 | 71.4 | 110.6 | 67.2 |
| 29.3 to 31.4 | 1.8 | 21.1 | 57.8 | 110.0 | 145.6 | 94.1 |
| 31.4 to 33.5 | 2.1 | 17.3 | 47.0 | 81.3 | 114.6 | 71.1 |
| 33.5 to 35.6 | 1.7 | 14.8 | 43.4 | 71.4 | 103.7 | 62.0 |
| 35.6 to 37.7 | 1.7 | 13.3 | 33.8 | 65.1 | 87.0 | 52.1 |
| 37.7 to 39.8 | 2.0 | 15.1 | 40.0 | 69.7 | 103.0 | 58.2 |
| 39.8 to 41.9 | 1.4 | 10.9 | 27.8 | 50.5 | 71.7 | 40.3 |
| 41.9 to 44.0 | 1.5 | 10.3 | 26.3 | 48.9 | 63.4 | 36.6 |
| 44.0 to 46.1 | 1.2 | 6.6 | 19.2 | 34.1 | 56.0 | 27.8 |
| 46.1 to 48.1 | 1.1 | 6.1 | 16.9 | 28.5 | 43.6 | 22.5 |
| 48.1 to 50.2 | 0.9 | 6.6 | 19.3 | 30.4 | 46.2 | 24.1 |
| 50.2 to 52.3 | 0.8 | 5.6 | 13.8 | 28.9 | 40.3 | 20.5 |
| 52.3 to 54.4 | 0.9 | 5.7 | 14.1 | 25.8 | 42.8 | 20.2 |
| 54.4 to 56.5 | 1.7 | 9.8 | 25.3 | 44.8 | 70.4 | 34.3 |
| 56.5 to 58.6 | 0.7 | 4.8 | 13.4 | 21.6 | 33.0 | 16.6 |
| 58.6 to 60.7 | 1.3 | 6.0 | 16.8 | 29.8 | 46.0 | 22.2 |
| 60.7 to 62.8 | 1.4 | 6.5 | 14.8 | 27.2 | 38.6 | 19.5 |
| 62.8 to 64.9 | 0.5 | 2.6 | 7.4 | 11.9 | 17.5 | 8.8 |
| 64.9 to 67.0 | 0.7 | 3.3 | 8.8 | 14.9 | 23.7 | 11.1 |
| 67.0 to 69.1 | 2.3 | 8.7 | 24.0 | 40.0 | 64.4 | 30.0 |
| 69.1 to 71.2 | 1.9 | 8.6 | 22.6 | 34.2 | 55.9 | 26.6 |
| 71.2 to 73.3 | 0.8 | 3.2 | 10.0 | 15.4 | 27.4 | 12.1 |
| 73.3 to 75.4 | 0.3 | 1.4 | 3.3 | 6.7 | 8.5 | 4.3 |
| 75.4 to 77.4 | 0.1 | 1.1 | 2.5 | 2.8 | 7.8 | 3.0 |
| 77.4 to 79.5 | 0.1 | 0.5 | 1.3 | 2.7 | 5.9 | 2.2 |
| 79.5 to 81.6 | 0.0 | 0.1 | 0.2 | 0.3 | 1.2 | 0.4 |

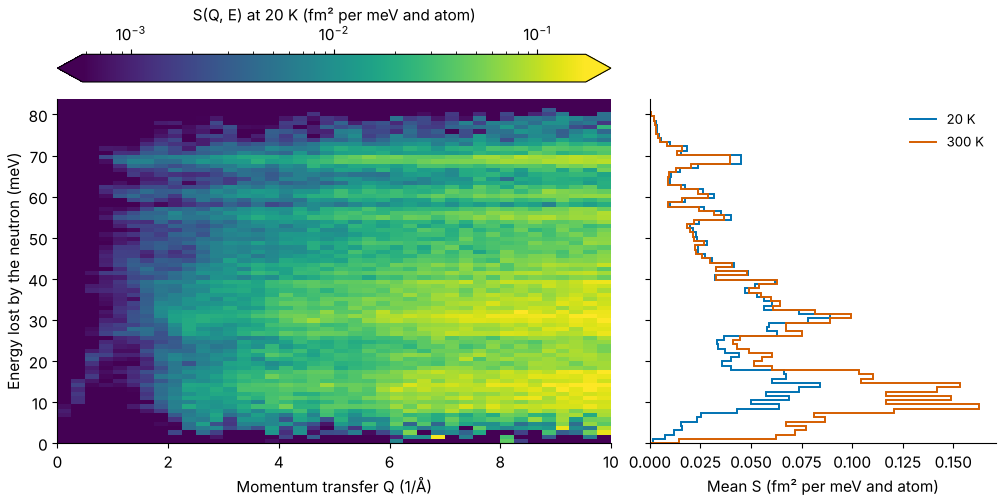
The coherent one-phonon scattering by a powder of ordering F1-1 at 20 K (left, on a logarithmic scale), and its mean over Q from 2 to 10 1/Å at two temperatures (right). The speckle comes from sampling 100 vectors in each shell of Q.

These are the peaks of the mean spectrum at 20 K. A peak is a bin, 1.05 meV wide, that stands over three combined standard errors above the dip between it and any higher one. The search starts after the first bin that lies wholly above 0.1 THz, and at most the ten highest are listed.

| Energy (meV) | THz | S (fm² per meV and atom) | Standard error of S over ten batches of directions |
| --- | --- | --- | --- |
| 8.9 | 2.15 | 0.0640 | ±0.0024 |
| 11.0 | 2.66 | 0.0686 | ±0.0024 |
| 14.1 | 3.42 | 0.0842 | ±0.0023 |
| 21.5 | 5.19 | 0.0442 | ±0.0017 |
| 30.9 | 7.47 | 0.0888 | ±0.0016 |
| 39.2 | 9.49 | 0.0618 | ±0.0016 |
| 41.3 | 10.00 | 0.0483 | ±0.0015 |
| 43.4 | 10.50 | 0.0416 | ±0.0005 |
| 54.9 | 13.29 | 0.0402 | ±0.0008 |
| 69.6 | 16.83 | 0.0452 | ±0.0013 |

## Ordering F1-18

The phonons are the learned potential's, from a supercell of 3040 atoms. In each of 40 shells of Q, 0.25 1/Å thick, 100 vectors were drawn at random. The table gives S(Q, E) in thousandths of fm² per meV and atom, averaged over ranges of Q in 1/Å. Empty rows are skipped. Below the optical modes the scattering comes from few of the vectors, and is the least sure. Warming fills the low modes, but its thermal factor also weakens every one-phonon line, so the warm spectrum can lie under the cold one at high energies.

| Energy (meV) | 20 K, Q 0 to 2 | 20 K, Q 2 to 4 | 20 K, Q 4 to 6 | 20 K, Q 6 to 8 | 20 K, Q 8 to 10 | 300 K, Q 2 to 10 |
| --- | --- | --- | --- | --- | --- | --- |
| 0.0 to 2.1 | 0.0 | 0.9 | 5.1 | 12.0 | 3.3 | 46.8 |
| 2.1 to 4.2 | 0.1 | 4.5 | 11.4 | 8.1 | 24.3 | 68.9 |
| 4.2 to 6.3 | 0.2 | 8.1 | 12.8 | 24.2 | 52.2 | 96.0 |
| 6.3 to 8.4 | 0.5 | 13.3 | 24.7 | 56.9 | 78.4 | 125.9 |
| 8.4 to 10.5 | 0.8 | 17.1 | 33.4 | 69.8 | 106.1 | 138.0 |
| 10.5 to 12.6 | 1.0 | 18.2 | 38.1 | 79.7 | 119.6 | 133.4 |
| 12.6 to 14.7 | 1.3 | 21.1 | 46.5 | 94.6 | 140.4 | 141.6 |
| 14.7 to 16.8 | 1.2 | 16.3 | 33.5 | 73.1 | 99.8 | 93.8 |
| 16.8 to 18.9 | 1.2 | 13.0 | 28.1 | 62.4 | 86.6 | 72.7 |
| 18.9 to 21.0 | 1.1 | 11.8 | 24.3 | 50.6 | 74.8 | 57.4 |
| 21.0 to 23.1 | 1.3 | 11.8 | 27.0 | 54.9 | 78.9 | 57.5 |
| 23.1 to 25.2 | 1.2 | 11.2 | 26.4 | 49.4 | 72.1 | 50.6 |
| 25.2 to 27.3 | 0.9 | 10.1 | 25.1 | 43.8 | 68.3 | 44.3 |
| 27.3 to 29.4 | 1.2 | 13.4 | 33.7 | 60.0 | 91.9 | 57.2 |
| 29.4 to 31.5 | 1.8 | 18.4 | 49.1 | 86.4 | 134.2 | 80.4 |
| 31.5 to 33.6 | 2.3 | 19.1 | 51.0 | 92.3 | 131.5 | 80.3 |
| 33.6 to 35.7 | 2.1 | 17.0 | 46.5 | 87.5 | 116.7 | 71.8 |
| 35.7 to 37.8 | 1.5 | 11.5 | 30.8 | 57.0 | 79.1 | 46.5 |
| 37.8 to 39.9 | 1.9 | 13.8 | 37.9 | 72.9 | 100.8 | 57.6 |
| 39.9 to 42.0 | 1.2 | 9.3 | 23.7 | 40.2 | 67.7 | 35.1 |
| 42.0 to 44.1 | 1.4 | 9.7 | 26.2 | 44.3 | 68.8 | 36.6 |
| 44.1 to 46.2 | 1.6 | 10.0 | 27.3 | 50.4 | 68.5 | 37.8 |
| 46.2 to 48.3 | 1.4 | 7.5 | 20.5 | 36.9 | 50.5 | 27.6 |
| 48.3 to 50.4 | 0.9 | 6.1 | 15.5 | 29.8 | 44.4 | 22.4 |
| 50.4 to 52.5 | 1.0 | 5.8 | 13.8 | 23.7 | 37.5 | 18.7 |
| 52.5 to 54.6 | 1.4 | 7.4 | 18.3 | 30.6 | 49.8 | 24.5 |
| 54.6 to 56.7 | 1.3 | 7.2 | 20.2 | 36.0 | 49.8 | 26.0 |
| 56.7 to 58.8 | 1.0 | 5.3 | 13.1 | 21.5 | 35.1 | 17.0 |
| 58.8 to 60.9 | 1.6 | 7.9 | 21.2 | 35.4 | 55.9 | 27.2 |
| 60.9 to 63.0 | 1.2 | 6.2 | 16.7 | 24.6 | 42.1 | 20.2 |
| 63.0 to 65.1 | 1.0 | 5.1 | 13.8 | 22.4 | 33.5 | 16.8 |
| 65.1 to 67.2 | 1.5 | 6.4 | 19.1 | 32.5 | 47.9 | 23.4 |
| 67.2 to 69.3 | 1.4 | 5.9 | 17.4 | 29.1 | 45.5 | 21.5 |
| 69.3 to 71.4 | 1.2 | 5.1 | 12.8 | 24.1 | 37.2 | 17.3 |
| 71.4 to 73.5 | 0.5 | 2.5 | 6.0 | 12.6 | 18.3 | 8.5 |
| 73.5 to 75.6 | 0.3 | 1.4 | 4.6 | 7.6 | 11.1 | 5.4 |
| 75.6 to 77.7 | 0.2 | 1.1 | 3.1 | 4.6 | 8.7 | 3.8 |
| 77.7 to 79.8 | 0.0 | 0.2 | 0.6 | 0.9 | 2.3 | 0.9 |
| 79.8 to 81.9 | 0.0 | 0.1 | 0.3 | 0.4 | 0.2 | 0.2 |

These are the peaks of the mean spectrum at 20 K. A peak is a bin, 1.05 meV wide, that stands over three combined standard errors above the dip between it and any higher one. The search starts after the first bin that lies wholly above 0.1 THz, and at most the ten highest are listed.

| Energy (meV) | THz | S (fm² per meV and atom) | Standard error of S over ten batches of directions |
| --- | --- | --- | --- |
| 13.1 | 3.17 | 0.0786 | ±0.0014 |
| 22.6 | 5.46 | 0.0461 | ±0.0008 |
| 32.0 | 7.75 | 0.0747 | ±0.0008 |
| 35.2 | 8.51 | 0.0698 | ±0.0010 |
| 39.4 | 9.52 | 0.0640 | ±0.0014 |
| 45.7 | 11.05 | 0.0399 | ±0.0012 |
| 55.1 | 13.33 | 0.0357 | ±0.0006 |
| 60.4 | 14.60 | 0.0395 | ±0.0008 |
| 65.6 | 15.87 | 0.0321 | ±0.0007 |
| 67.7 | 16.38 | 0.0279 | ±0.0009 |

## Limits

As a test, six supercells were drawn from the harmonic phonons' own distribution of displacements, with zero-point motion. This is the rms force that the harmonic constants miss in them, as a share of the whole, at the first of 100, 300 and 600 K where it passes 40%. The test's supercell is smaller than the phonons', and has harmonic constants of its own. A large share need not shift an element's mean frequency much.

| T (K) | All atoms of ordering F1-1 | O | Mg | Zn | Cd | Ba |
| --- | --- | --- | --- | --- | --- | --- |
| 600 | 38% | 38% | 43% | 38% | 36% | 37% |

| T (K) | All atoms of ordering F1-18 | O | Mg | Zn | Cd | Ba |
| --- | --- | --- | --- | --- | --- | --- |
| 600 | 39% | 39% | 38% | 48% | 34% | 33% |

The bars cover the sampling alone. Incoherent scattering, absorption, scattering by several phonons and the modes' widths are left out, as is which Q and E an instrument can reach. For Mg in ordering F1-1 43% of the rms force isn't harmonic at 600 K, so that element's motion is rough from there. For Zn in ordering F1-18 48% of the rms force isn't harmonic at 600 K, so that element's motion is rough from there. No separate long-range electric term is added to the phonons, so the splitting of longitudinal from transverse optical modes is missing at Γ and rough near it. Neutrons are strongly absorbed by natural Cd, and that absorption is left out. The scattering length of Cd is complex and depends on energy, and one real number is used for it.
